# Compression and biaxial strain: KLuBr4, polymorph S2

The nominal charges in KLuBr4 are K +1, Lu +3 and Br -1.

## Compression and biaxial strain of KLuBr4, polymorph S2

The elastic constants hold for small strains. These calculations go further, to see how the crystal stiffens under pressure, which of its bonds give way, and what it would cost to hold it to a substrate. They also follow its gap.

### The set-up

The settings and the unstrained structure are those of the elastic constants: VASP with plane waves up to 600 eV and r²SCAN+rVV10, in a cell of 24 atoms with a 3×3×1 k-mesh. There is no spin polarisation or spin–orbit coupling. Normal stresses first have the finite basis's offset taken off, which the strained cells put at 0.031 GPa, with tension positive, times the unstrained volume over the cell's own. The unstrained cell keeps a stress of -0.018 0.017 0.006 0.000 -0.001 0.000 GPa, with tension positive and in the order xx, yy, zz, yz, xz, xy. All pressures, stresses and energies here are counted from the unstrained cell's. A gap is the least over the k-mesh and the two k-points at which an earlier k-mesh had its band edges, so an edge that moved elsewhere, or to another k-point that was equivalent before the strain, would be missed. The k-points are in the calculated cell's reciprocal vectors. A relaxation starts from a guess in the open learned potential PET-OMat, as far as that stays near the start, and DFT takes it to forces under 10 meV/Å, or 20 after eight points. One that doesn't get there may end by repeating its best geometry. For each point the listings have VASP's last cycle, its energy in eV and its stress, and then the largest force. The stress is in kbar, in the order xx, yy, zz, xy, yz, zx, and is positive in compression, so a tenth of the mean of the first three is a pressure in GPa. The unstrained cell's last point was:

```
DAV:   6    -0.440120596770E+03   -0.93168E-06   -0.18586E-06   792   0.542E-03 
   1 F= -.44012060E+03 E0= -.44012060E+03  d E =-.471065E-12
  in kB       -0.1268608     -0.4789554     -0.3653005      0.0000000      0.0000000      0.0101760
```

The levels, in eV, are:

```
on the mesh  k = 0.0000 0.0000 0.0000  highest filled -0.8438  lowest empty 4.2114
on the mesh  k = 0.3333 0.3333 0.0000  highest filled -0.9849  lowest empty 3.8962
at an edge   k = 0.0000 0.0000 0.0000  highest filled -0.8437  lowest empty 4.2113
at an edge   k = -0.5000 0.5000 0.5000  highest filled -1.0338  lowest empty 3.8534
```

The gap is 3.8534 − (-0.8437) = 4.6971 eV.

### Under pressure

At each pressure the cell and the atoms relax to the least enthalpy, E + PV. The cell keeps its atoms and whatever symmetry it has, so a transition that needs a larger or less symmetric one would not show. Space groups are those found within 0.01 Å.

At a target of -0.50 GPa the points were:

```
point 1
DAV:  13    -0.440073250632E+03    0.67607E-06   -0.45010E-07   736   0.524E-03
   1 F= -.44007325E+03 E0= -.44007325E+03  d E =-.148285E-18
  in kB      -4.61341    -4.96953    -4.79285     0.00000     0.00000    -0.00687
  largest force 11.6 meV/Å
point 2
DAV:  23    -0.440060714823E+03   -0.38555E-06   -0.13813E-07   720   0.209E-03
   1 F= -.44006071E+03 E0= -.44006071E+03  d E =-.167005E-15
  in kB      -5.01240    -5.40258    -5.28594     0.00000     0.00000    -0.01379
  largest force 4.1 meV/Å
```

The last point's cell, positions and forces are:

```
  volume of cell :      844.64
      direct lattice vectors                 reciprocal lattice vectors
     0.000000000 -6.799919030  0.000000000    -0.000000000 -0.147060575  0.000000000
    -7.238710983  0.000000000  0.055427930    -0.138013401  0.000000000  0.017335672
    -2.153324592  0.000000000-17.143127873    -0.000446231 -0.000000000 -0.058276362

 POSITION                                       TOTAL-FORCE (eV/Angst)
 -----------------------------------------------------------------------------------
     -0.97766     -2.49146     -5.57015        -0.000467      0.000621      0.001837
     -3.71836     -5.89142     -2.97370         0.000467      0.000621     -0.001837
     -8.41438     -4.30846    -11.51755         0.000467     -0.000621     -0.001837
     -5.67367     -0.90850    -14.11400        -0.000467     -0.000621      0.001837
     -2.92569     -2.87679     -8.25434        -0.000834     -0.000098      0.000242
     -6.04176     -3.95975     -1.23374        -0.000124      0.000312      0.000481
     -6.46634     -3.92313     -8.83336         0.000834      0.000098     -0.000242
     -3.35027     -2.84016    -15.85396         0.000124     -0.000312     -0.000481
     -5.89297     -0.55980     -7.25468         0.000124      0.000312     -0.000481
     -1.77033     -6.27675     -0.28951         0.000834     -0.000098     -0.000242
     -3.49907     -6.24012     -9.83302        -0.000124     -0.000312      0.000481
     -7.62171     -0.52317    -16.79819        -0.000834      0.000098      0.000242
     -2.20159     -5.99905     -6.00952        -0.000665      0.000377      0.000399
     -6.61904     -0.59660     -3.30330         0.000633     -0.000181      0.000440
     -7.19045     -0.80087    -11.07818         0.000665     -0.000377     -0.000399
     -2.77299     -6.20332    -13.78440        -0.000633      0.000181     -0.000440
     -5.31568     -3.99656     -5.18512        -0.000633     -0.000181     -0.000440
     -2.49443     -2.59909     -2.53433         0.000665      0.000377     -0.000399
     -4.07635     -2.80336    -11.90258         0.000633      0.000181      0.000440
     -6.89761     -4.20083    -14.55337        -0.000665     -0.000377      0.000399
     -4.32554     -5.11310     -7.38513        -0.001014      0.002487      0.003062
     -0.37048     -1.71314     -1.15872         0.001014      0.002487     -0.003062
     -5.06650     -1.68682     -9.70257         0.001014     -0.002487     -0.003062
     -9.02155     -5.08678    -15.92898        -0.001014     -0.002487      0.003062
 -----------------------------------------------------------------------------------
    total drift:                                0.000000     -0.000000      0.000000
```

The levels, in eV, are:

```
on the mesh  k = 0.0000 0.0000 0.0000  highest filled -1.1656  lowest empty 3.9376
on the mesh  k = 0.3333 0.3333 0.0000  highest filled -1.2726  lowest empty 3.6786
at an edge   k = 0.0000 0.0000 0.0000  highest filled -1.1657  lowest empty 3.9378
at an edge   k = -0.5000 0.5000 0.5000  highest filled -1.3162  lowest empty 3.6549
```

The gap is 3.6549 − (-1.1656) = 4.8205 eV.

At a target of 0.50 GPa the points were:

```
point 1
DAV:  14    -0.440088227737E+03   -0.41338E-06   -0.18449E-07   728   0.314E-03
   1 F= -.44008823E+03 E0= -.44008823E+03  d E =-.168112E-47
  in kB       4.47394     4.11391     4.16703     0.00000     0.00000     0.03222
  largest force 9.1 meV/Å
point 2
DAV:  16    -0.440083250343E+03   -0.23068E-06   -0.10627E-07   736   0.220E-03
   1 F= -.44008325E+03 E0= -.44008325E+03  d E =-.271551E-13
  in kB       4.86046     4.52706     4.62721     0.00000     0.00000     0.02325
  largest force 1.3 meV/Å
```

The last point's cell, positions and forces are:

```
  volume of cell :      782.96
      direct lattice vectors                 reciprocal lattice vectors
     0.000000000 -6.627500848  0.000000000     0.000000000 -0.150886439  0.000000000
    -7.047258809  0.000000000 -0.034350386    -0.141994292  0.000000000  0.019520142
    -2.306083737  0.000000000-16.775017629     0.000290763  0.000000000 -0.059652428

 POSITION                                       TOTAL-FORCE (eV/Angst)
 -----------------------------------------------------------------------------------
     -1.06375     -2.55477     -5.44710         0.000275     -0.000250      0.001000
     -3.61292     -5.86852     -2.95758        -0.000275     -0.000250     -0.001000
     -8.28959     -4.07273    -11.36227        -0.000275      0.000250     -0.001000
     -5.74042     -0.75898    -13.85178         0.000275      0.000250      0.001000
     -2.88361     -2.76533     -8.18409        -0.000038      0.000066      0.000374
     -5.90826     -3.89164     -1.37268        -0.000003     -0.000207     -0.000119
     -6.46973     -3.86218     -8.62528         0.000038     -0.000066     -0.000374
     -3.44508     -2.73586    -15.43669         0.000003      0.000207      0.000119
     -5.81567     -0.57789     -7.06636         0.000003     -0.000207      0.000119
     -1.79306     -6.07908     -0.22060         0.000038      0.000066     -0.000374
     -3.53767     -6.04961     -9.74301        -0.000003      0.000207     -0.000119
     -7.56029     -0.54842    -16.58877        -0.000038     -0.000066      0.000374
     -2.12489     -5.89001     -5.94850         0.000028      0.000032      0.000385
     -6.58600     -0.49520     -3.38366         0.000142      0.000067     -0.000206
     -7.22845     -0.73749    -10.86087        -0.000028     -0.000032     -0.000385
     -2.76734     -6.13230    -13.42571        -0.000142     -0.000067      0.000206
     -5.13793     -3.80895     -5.05538        -0.000142      0.000067      0.000206
     -2.55178     -2.57626     -2.45618        -0.000028      0.000032     -0.000385
     -4.21541     -2.81855    -11.75399         0.000142     -0.000067     -0.000206
     -6.80157     -4.05124    -14.35318         0.000028     -0.000032      0.000385
     -4.26395     -4.97953     -7.26230         0.000071     -0.000615     -0.001112
     -0.41273     -1.66578     -1.14239        -0.000071     -0.000615      0.001112
     -5.08940     -1.64797     -9.54707        -0.000071      0.000615      0.001112
     -8.94062     -4.96172    -15.66698         0.000071      0.000615     -0.001112
 -----------------------------------------------------------------------------------
    total drift:                               -0.000000     -0.000000     -0.000000
```

The levels, in eV, are:

```
on the mesh  k = 0.0000 0.0000 0.0000  highest filled -0.5930  lowest empty 4.4207
on the mesh  k = 0.3333 0.3333 0.0000  highest filled -0.7640  lowest empty 4.0610
at an edge   k = 0.0000 0.0000 0.0000  highest filled -0.5930  lowest empty 4.4207
at an edge   k = -0.5000 0.5000 0.5000  highest filled -0.8188  lowest empty 4.0027
```

The gap is 4.0027 − (-0.5930) = 4.5957 eV.

At a target of 1.00 GPa the points were:

```
point 1
DAV:  13    -0.440003508902E+03   -0.10940E-05   -0.10633E-06   736   0.627E-03
   1 F= -.44000351E+03 E0= -.44000351E+03  d E =-.277613E-50
  in kB       9.15884     8.88026     8.89201     0.00000     0.00000     0.07151
  largest force 9.1 meV/Å
point 2
DAV:  14    -0.439988791093E+03   -0.12849E-06   -0.24620E-07   728   0.303E-03
   1 F= -.43998879E+03 E0= -.43998879E+03  d E =-.196243E-42
  in kB       9.91220     9.54510     9.67747     0.00000     0.00000     0.02340
  largest force 2.5 meV/Å
```

The last point's cell, positions and forces are:

```
  volume of cell :      762.43
      direct lattice vectors                 reciprocal lattice vectors
     0.000000000 -6.563336168  0.000000000     0.000000000 -0.152361539  0.000000000
    -6.982251350 -0.000000000 -0.058241801    -0.143388473  0.000000000  0.020163494
    -2.342303777 -0.000000000-16.656803941     0.000501369  0.000000000 -0.060106030

 POSITION                                       TOTAL-FORCE (eV/Angst)
 -----------------------------------------------------------------------------------
     -1.08497     -2.56627     -5.40230         0.000304     -0.000840      0.001613
     -3.57731     -5.84794     -2.95522        -0.000304     -0.000840     -0.001613
     -8.23958     -3.99706    -11.31275        -0.000304      0.000840     -0.001613
     -5.74725     -0.71540    -13.75982         0.000304      0.000840      0.001613
     -2.86427     -2.72154     -8.15276         0.000369      0.000497     -0.000192
     -5.86130     -3.86637     -1.41225         0.000300     -0.000442     -0.000808
     -6.46029     -3.84180     -8.56228        -0.000369     -0.000497      0.000192
     -3.46326     -2.69697    -15.30279        -0.000300      0.000442      0.000808
     -5.78323     -0.58470     -7.00351        -0.000300     -0.000442      0.000808
     -1.79801     -6.00320     -0.20476        -0.000369      0.000497      0.000192
     -3.54133     -5.97864     -9.71154         0.000300      0.000442     -0.000808
     -7.52654     -0.56013    -16.51029         0.000369     -0.000497     -0.000192
     -2.10066     -5.85603     -5.92632        -0.000025      0.000093      0.001039
     -6.56691     -0.46421     -3.39729         0.000272      0.000107     -0.000527
     -7.22389     -0.70731    -10.78873         0.000025     -0.000093     -0.001039
     -2.75765     -6.09913    -13.31776        -0.000272     -0.000107      0.000527
     -5.07762     -3.74588     -5.01848        -0.000272      0.000107      0.000527
     -2.56162     -2.57436     -2.43120         0.000025      0.000093     -0.001039
     -4.24693     -2.81746    -11.69657         0.000272     -0.000107     -0.000527
     -6.76294     -3.98898    -14.28384        -0.000025     -0.000093      0.001039
     -4.23564     -4.93194     -7.22467        -0.002270     -0.000634     -0.000782
     -0.42663     -1.65027     -1.13285         0.002270     -0.000634      0.000782
     -5.08891     -1.63140     -9.49037         0.002270      0.000634      0.000782
     -8.89792     -4.91306    -15.58219        -0.002270      0.000634     -0.000782
 -----------------------------------------------------------------------------------
    total drift:                               -0.000000      0.000000     -0.000000
```

The levels, in eV, are:

```
on the mesh  k = 0.0000 0.0000 0.0000  highest filled -0.3750  lowest empty 4.6000
on the mesh  k = 0.3333 0.3333 0.0000  highest filled -0.5728  lowest empty 4.2020
at an edge   k = 0.0000 0.0000 0.0000  highest filled -0.3750  lowest empty 4.5999
at an edge   k = -0.5000 0.5000 0.5000  highest filled -0.6326  lowest empty 4.1281
```

The gap is 4.1281 − (-0.3750) = 4.5031 eV.

At a target of 1.50 GPa the points were:

```
point 1
DAV:  12    -0.439878536279E+03   -0.72521E-06   -0.94720E-07   744   0.646E-03
   1 F= -.43987854E+03 E0= -.43987854E+03  d E =-.967579E-44
  in kB      13.95782    13.62708    13.72656     0.00000     0.00000     0.13374
  largest force 9.6 meV/Å
point 2
DAV:  13    -0.439855691574E+03    0.76785E-06   -0.32807E-07   736   0.351E-03
   1 F= -.43985569E+03 E0= -.43985569E+03  d E =-.361847E-33
  in kB      14.86288    14.51647    14.68451     0.00000     0.00000     0.04293
  largest force 1.5 meV/Å
```

The last point's cell, positions and forces are:

```
  volume of cell :      745.31
      direct lattice vectors                 reciprocal lattice vectors
    -0.000000000 -6.505532540  0.000000000     0.000000000 -0.153715318  0.000000000
    -6.931848343  0.000000000 -0.076021706    -0.144488394  0.000000000  0.020673524
    -2.368466779  0.000000000-16.553344477     0.000663567 -0.000000000 -0.060505696

 POSITION                                       TOTAL-FORCE (eV/Angst)
 -----------------------------------------------------------------------------------
     -1.10060     -2.57309     -5.36120        -0.000446     -0.000181     -0.000479
     -3.54956     -5.82586     -2.95349         0.000446     -0.000181      0.000479
     -8.19971     -3.93244    -11.26817         0.000446      0.000181      0.000479
     -5.75076     -0.67967    -13.67588        -0.000446      0.000181     -0.000479
     -2.84720     -2.68319     -8.12003        -0.000544      0.000729      0.000521
     -5.82292     -3.84326     -1.44050        -0.000210     -0.000859      0.001055
     -6.45311     -3.82234     -8.50933         0.000544     -0.000729     -0.000521
     -3.47739     -2.66228    -15.18887         0.000210      0.000859     -0.001055
     -5.75909     -0.59049     -6.95021         0.000210     -0.000859     -0.001055
     -1.80296     -5.93596     -0.19465         0.000544      0.000729     -0.000521
     -3.54123     -5.91504     -9.67916        -0.000210      0.000859      0.001055
     -7.49736     -0.56958    -16.43472        -0.000544     -0.000729      0.000521
     -2.08683     -5.82572     -5.90521        -0.000391      0.000435      0.000248
     -6.55080     -0.43648     -3.40631         0.000382      0.000063     -0.000215
     -7.21349     -0.67981    -10.72416         0.000391     -0.000435     -0.000248
     -2.74951     -6.06906    -13.22306        -0.000382     -0.000063      0.000215
     -5.03120     -3.68924     -4.98440        -0.000382      0.000063      0.000215
     -2.56333     -2.57296     -2.40947         0.000391      0.000435     -0.000248
     -4.26911     -2.81629    -11.64497         0.000382     -0.000063     -0.000215
     -6.73699     -3.93258    -14.21989        -0.000391     -0.000435      0.000248
     -4.21788     -4.88728     -7.18961         0.000853      0.000534     -0.001114
     -0.43228     -1.63451     -1.12507        -0.000853      0.000534      0.001114
     -5.08243     -1.61826     -9.43976        -0.000853     -0.000534      0.001114
     -8.86804     -4.87102    -15.50429         0.000853     -0.000534     -0.001114
 -----------------------------------------------------------------------------------
    total drift:                                0.000000      0.000000     -0.000000
```

The levels, in eV, are:

```
on the mesh  k = 0.0000 0.0000 0.0000  highest filled -0.1829  lowest empty 4.7306
on the mesh  k = 0.3333 0.3333 0.0000  highest filled -0.4041  lowest empty 4.3215
at an edge   k = 0.0000 0.0000 0.0000  highest filled -0.1829  lowest empty 4.7306
at an edge   k = -0.5000 0.5000 0.5000  highest filled -0.4694  lowest empty 4.2343
```

The gap is 4.2343 − (-0.1829) = 4.4172 eV.

At a target of 3.00 GPa the points were:

```
point 1
DAV:  13    -0.439354019676E+03   -0.81059E-06   -0.50678E-07   736   0.423E-03
   1 F= -.43935402E+03 E0= -.43935402E+03  d E =-.449556E-39
  in kB      28.42583    28.20291    28.15188     0.00000     0.00000     0.09417
  largest force 13.2 meV/Å
point 2
DAV:  15    -0.439307177895E+03   -0.13097E-06   -0.20041E-07   728   0.279E-03
   1 F= -.43930718E+03 E0= -.43930718E+03  d E =-.208404E-36
  in kB      30.16032    29.85988    29.96608     0.00000     0.00000     0.04042
  largest force 1.8 meV/Å
point 3
DAV:  11    -0.439319940959E+03   -0.82867E-06   -0.58592E-07   728   0.550E-03
   1 F= -.43931994E+03 E0= -.43931994E+03  d E =-.394985E-30
  in kB      29.73176    29.39983    29.50620     0.00000     0.00000     0.00510
  largest force 1.3 meV/Å
```

The last point's cell, positions and forces are:

```
  volume of cell :      706.28
      direct lattice vectors                 reciprocal lattice vectors
    -0.000000000 -6.361989864  0.000000000     0.000000000 -0.157183526  0.000000000
    -6.817800448  0.000000000 -0.116377829    -0.147048219  0.000000000  0.021871954
    -2.428138589  0.000000000-16.324716471     0.001048297 -0.000000000 -0.061412730

 POSITION                                       TOTAL-FORCE (eV/Angst)
 -----------------------------------------------------------------------------------
     -1.12958     -2.58570     -5.27252         0.000518     -0.001201      0.000287
     -3.49339     -5.76670     -2.94803        -0.000518     -0.001201     -0.000287
     -8.11636     -3.77629    -11.16857        -0.000518      0.001201     -0.000287
     -5.75255     -0.59529    -13.49307         0.000518      0.001201      0.000287
     -2.81137     -2.58687     -8.04457        -0.000002      0.000523      0.000131
     -5.73396     -3.78383     -1.49880        -0.000058     -0.000367     -0.000560
     -6.43457     -3.77512     -8.39652         0.000002     -0.000523     -0.000131
     -3.51198     -2.57816    -14.94230         0.000058      0.000367      0.000560
     -5.70681     -0.60284     -6.83813         0.000058     -0.000367      0.000560
     -1.81160     -5.76787     -0.17598         0.000002      0.000523     -0.000131
     -3.53913     -5.75915     -9.60297        -0.000058      0.000367     -0.000560
     -7.43434     -0.59412    -16.26512        -0.000002     -0.000523      0.000131
     -2.06492     -5.75509     -5.85613         0.000348     -0.000219      0.000251
     -6.51395     -0.37473     -3.42675         0.000211      0.000317     -0.000559
     -7.18102     -0.60690    -10.58496        -0.000348      0.000219     -0.000251
     -2.73199     -5.98726    -13.01435        -0.000211     -0.000317      0.000559
     -4.92682     -3.55572     -4.91018        -0.000211      0.000317      0.000559
     -2.55805     -2.57410     -2.36441        -0.000348     -0.000219     -0.000251
     -4.31912     -2.80627    -11.53092         0.000211     -0.000317     -0.000559
     -6.68789     -3.78789    -14.07668         0.000348      0.000219      0.000251
     -4.17578     -4.77630     -7.11107        -0.000373      0.000331      0.000269
     -0.44719     -1.59530     -1.10948         0.000373      0.000331     -0.000269
     -5.07016     -1.58569     -9.33002         0.000373     -0.000331     -0.000269
     -8.79875     -4.76669    -15.33162        -0.000373     -0.000331      0.000269
 -----------------------------------------------------------------------------------
    total drift:                                0.000000      0.000000     -0.000000
```

The levels, in eV, are:

```
on the mesh  k = 0.0000 0.0000 0.0000  highest filled 0.2974  lowest empty 5.0391
on the mesh  k = 0.3333 0.3333 0.0000  highest filled 0.0245  lowest empty 4.6192
at an edge   k = 0.0000 0.0000 0.0000  highest filled 0.2974  lowest empty 5.0390
at an edge   k = -0.5000 0.5000 0.5000  highest filled -0.0569  lowest empty 4.4992
```

The gap is 4.4992 − 0.2974 = 4.2018 eV.

Together, the points are:

| pressure (GPa) | volume (Å³/atom) | energy (meV/atom) | a, b, c (Å) | space group | gap (eV) | K–Br (Å) | Lu–Br (Å) |
| --- | --- | --- | --- | --- | --- | --- | --- |
| -0.492 | 35.193 | 2.50 | 7.2389, 6.7999, 17.9346 | P21/c | 4.821 | 3.5154 | 2.7540 |
| 0.000 | 33.690 | 0.00 | 7.1263, 6.7037, 17.6136 | P21/c | 4.697 | 3.4645 | 2.7454 |
| 0.501 | 32.624 | 1.56 | 7.0473, 6.6275, 17.3991 | P21/c | 4.596 | 3.4288 | 2.7376 |
| 1.005 | 31.768 | 5.49 | 6.9825, 6.5633, 17.2349 | P21/c | 4.503 | 3.4013 | 2.7303 |
| 1.504 | 31.054 | 11.04 | 6.9323, 6.5055, 17.0976 | P21/c | 4.417 | 3.3784 | 2.7236 |
| 2.991 | 29.428 | 33.36 | 6.8188, 6.3620, 16.7922 | P21/c | 4.202 | 3.3255 | 2.7061 |

By 2.99 GPa the crystal's lengths have changed by -4.41% on average, and its mean bond lengths by -4.01% for K–Br and -1.43% for Lu–Br. The columns of bonds follow the same pairs of atoms at every pressure, those that at rest are within 1.2 times an atom's nearest distance and under 1 Å longer than the sum of the covalent radii, or else under 1.1 times that sum, counting only a cation's distances to anions.

The Birch–Murnaghan equation of third order is P = (3K/2)(x⁷ − x⁵)[1 + (3/4)(K′ − 4)(x² − 1)], with x = (V₀/V)^(1/3). With V₀ held at 33.690 Å³/atom, a fit to 6 points gives K = 13.7 ± 0.2 GPa and K′ = 7.31 ± 0.24, where the error bars are the standard errors of the fit. It returns the pressures -0.509 0.000 0.495 0.995 1.495 2.997 GPa, and misses none by more than 0.017. The same equation fitted to the energies, with V₀ free, gives V₀ = 33.694 Å³/atom, K = 13.6 GPa and K′ = 7.37. A single crystal under pressure has the same stress everywhere, so K should equal Reuss's bound from the elastic tensor, which is 13.5 GPa.

The parabola through the three points nearest to zero pressure gives the gap a slope of -226.8 ± 8.1 meV/GPa. Against the logarithm of the volume the slope, which is the gap's deformation potential, is +3.01 ± 0.02 eV. The error bar is the largest change as further points join the fit.

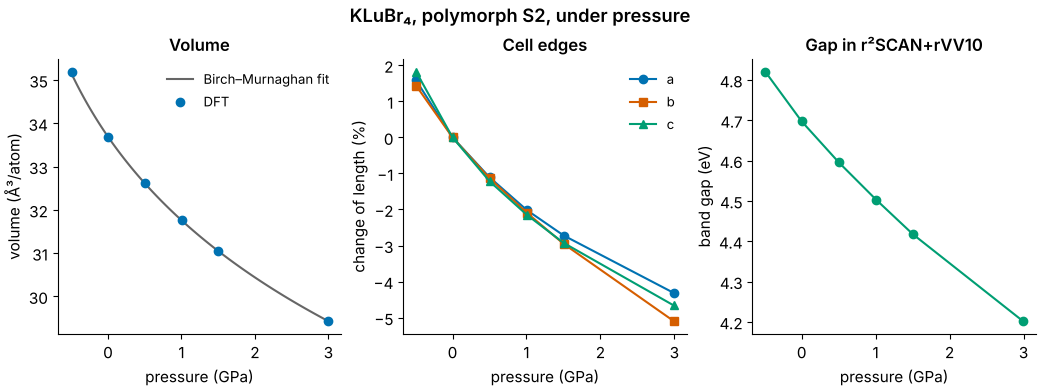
The volume of polymorph S2 against pressure (left), and the change in its cell's edges (middle) and its gap in DFT (right). That is the conventional P21/c cell of these runs, whose a, b and c at rest are 7.13, 6.70 and 17.61 Å. At 2.99 GPa the volume is 12.6% smaller than at rest.

### As a strained film

The (0 0 1) planes are the lattice's most widely spaced, with the normal (0.00, 0.00, 1.00), and are the one orientation tried for a film. That plane is stretched or squeezed equally in all directions, as a substrate would hold it, with a positive misfit for a stretch, while the atoms, the thickness and the tilt of the cell's third axis relax. The cell is bulk crystal, with no surface or interface.

At a misfit of -3.0% the points were:

```
point 1
DAV:  12    -0.439991008453E+03    0.43895E-06   -0.65774E-07   744   0.507E-03
   1 F= -.43999101E+03 E0= -.43999101E+03  d E =-.422339E-26
  in kB       6.48779     9.32404    -1.28605     0.00000     0.00000    -0.05458
  largest force 10.4 meV/Å
point 2
DAV:  12    -0.439992212371E+03   -0.88871E-06   -0.60749E-06  1136   0.845E-03
   1 F= -.43999221E+03 E0= -.43999221E+03  d E =-.566797E-23
  in kB       7.03676     9.79090    -0.31377     0.00000     0.00000     0.01810
  largest force 1.4 meV/Å
```

The last point's cell, positions and forces are:

```
  volume of cell :      781.23
      direct lattice vectors                 reciprocal lattice vectors
    -0.000000000 -6.502570600  0.000000000     0.000000000 -0.153785335  0.000000000
    -6.912500146 -0.000000000  0.029404611    -0.144590745  0.000000000  0.017563722
    -2.110134200 -0.000000000-17.371367462    -0.000244750  0.000000000 -0.057536262

 POSITION                                       TOTAL-FORCE (eV/Angst)
 -----------------------------------------------------------------------------------
     -1.05499     -2.45651     -5.56868         0.000636      0.000010     -0.000668
     -3.45633     -5.70779     -3.10230        -0.000636      0.000010      0.000668
     -7.96765     -4.04606    -11.77328        -0.000636     -0.000010      0.000668
     -5.56631     -0.79478    -14.23967         0.000636     -0.000010     -0.000668
     -2.73632     -2.68282     -8.39372         0.000652     -0.000258     -0.000510
     -5.72271     -3.84209     -1.27980        -0.000283     -0.000228      0.000024
     -6.28631     -3.81975     -8.94824        -0.000652      0.000258      0.000510
     -3.29992     -2.66048    -16.06216         0.000283      0.000228     -0.000024
     -5.70111     -0.59081     -7.36177         0.000283     -0.000228     -0.000024
     -1.77500     -5.93410     -0.27726        -0.000652     -0.000258      0.000510
     -3.32153     -5.91176     -9.98019        -0.000283      0.000228      0.000024
     -7.24764     -0.56847    -17.06470         0.000652      0.000258     -0.000510
     -2.01529     -5.76843     -6.11506         0.000317     -0.000089      0.001061
     -6.40021     -0.48884     -3.37687         0.000563      0.000178     -0.000190
     -7.00735     -0.73414    -11.22691        -0.000317      0.000089     -0.001061
     -2.62243     -6.01374    -13.96509        -0.000563     -0.000178      0.000190
     -5.02361     -3.74012     -5.26471        -0.000563      0.000178      0.000190
     -2.49603     -2.51715     -2.55592        -0.000317     -0.000089     -0.001061
     -3.99903     -2.76245    -12.07726         0.000563     -0.000178     -0.000190
     -6.52660     -3.98543    -14.78604         0.000317      0.000089      0.001061
     -4.13149     -4.88375     -7.48967         0.000650     -0.000022     -0.001279
     -0.37983     -1.63246     -1.18131        -0.000650     -0.000022      0.001279
     -4.89115     -1.61882     -9.85229        -0.000650      0.000022      0.001279
     -8.64280     -4.87011    -16.16065         0.000650      0.000022     -0.001279
 -----------------------------------------------------------------------------------
    total drift:                                0.000000      0.000000      0.000000
```

The levels, in eV, are:

```
on the mesh  k = 0.0000 0.0000 0.0000  highest filled -0.5273  lowest empty 4.4399
on the mesh  k = 0.3333 0.3333 0.0000  highest filled -0.7505  lowest empty 4.0651
at an edge   k = 0.0000 0.0000 0.0000  highest filled -0.5273  lowest empty 4.4398
at an edge   k = -0.5000 0.5000 0.5000  highest filled -0.7837  lowest empty 4.0078
```

The gap is 4.0078 − (-0.5273) = 4.5351 eV.

At a misfit of -1.5% the points were:

```
point 1
DAV:  13    -0.440089371900E+03    0.23861E-06   -0.56104E-07   736   0.508E-03
   1 F= -.44008937E+03 E0= -.44008937E+03  d E =-.128922E-45
  in kB       3.21320     4.25688    -0.81496     0.00000     0.00000    -0.03045
  largest force 7.1 meV/Å
point 2
DAV:  13    -0.440089625326E+03    0.11114E-05   -0.19218E-07   736   0.307E-03
   1 F= -.44008963E+03 E0= -.44008963E+03  d E =-.359112E-41
  in kB       3.33215     4.44403    -0.36388     0.00000     0.00000     0.01627
  largest force 2.0 meV/Å
```

The last point's cell, positions and forces are:

```
  volume of cell :      793.61
      direct lattice vectors                 reciprocal lattice vectors
     0.000000000 -6.603125800  0.000000000     0.000000000 -0.151443427  0.000000000
    -7.019428012 -0.000000000  0.002288025    -0.142455756  0.000000000  0.018389642
    -2.210209710 -0.000000000-17.121437113    -0.000019037 -0.000000000 -0.058403855

 POSITION                                       TOTAL-FORCE (eV/Angst)
 -----------------------------------------------------------------------------------
     -1.05369     -2.50174     -5.53014         0.000493     -0.000271      0.000394
     -3.56112     -5.80331     -3.02944        -0.000493     -0.000271     -0.000394
     -8.17594     -4.10138    -11.58901        -0.000493      0.000271     -0.000394
     -5.66851     -0.79982    -14.08971         0.000493      0.000271      0.000394
     -2.83205     -2.75007     -8.30711         0.000382     -0.000231     -0.000056
     -5.85088     -3.88249     -1.31780         0.000080     -0.000061      0.000015
     -6.39759     -3.85305     -8.81204        -0.000382      0.000231      0.000056
     -3.37875     -2.72064    -15.80135        -0.000080      0.000061     -0.000015
     -5.78336     -0.58093     -7.23949        -0.000080     -0.000061     -0.000015
     -1.78277     -6.05164     -0.25246        -0.000382     -0.000231      0.000056
     -3.44628     -6.02220     -9.87966         0.000080      0.000061      0.000015
     -7.44687     -0.55149    -16.86669         0.000382      0.000231     -0.000056
     -2.09373     -5.85565     -6.04612         0.000144     -0.000028      0.000383
     -6.51349     -0.51023     -3.37728         0.000177      0.000097     -0.000108
     -7.13591     -0.74748    -11.07303        -0.000144      0.000028     -0.000383
     -2.71614     -6.09290    -13.74186        -0.000177     -0.000097      0.000108
     -5.12075     -3.81179     -5.18000        -0.000177      0.000097      0.000108
     -2.52109     -2.55409     -2.51345        -0.000144     -0.000028     -0.000383
     -4.10888     -2.79133    -11.93915         0.000177     -0.000097     -0.000108
     -6.70855     -4.04904    -14.60570         0.000144      0.000028      0.000383
     -4.22256     -4.96096     -7.39693         0.000957     -0.000006     -0.001765
     -0.39226     -1.65940     -1.16264        -0.000957     -0.000006      0.001765
     -5.00708     -1.64216     -9.72222        -0.000957      0.000006      0.001765
     -8.83738     -4.94373    -15.95651         0.000957      0.000006     -0.001765
 -----------------------------------------------------------------------------------
    total drift:                                0.000000     -0.000000      0.000000
```

The levels, in eV, are:

```
on the mesh  k = 0.0000 0.0000 0.0000  highest filled -0.6789  lowest empty 4.3340
on the mesh  k = 0.3333 0.3333 0.0000  highest filled -0.8606  lowest empty 3.9855
at an edge   k = 0.0000 0.0000 0.0000  highest filled -0.6788  lowest empty 4.3339
at an edge   k = -0.5000 0.5000 0.5000  highest filled -0.9033  lowest empty 3.9343
```

The gap is 3.9343 − (-0.6788) = 4.6131 eV.

At a misfit of +1.5% the points were:

```
point 1
DAV:  12    -0.440092967600E+03    0.22493E-06   -0.31904E-07   736   0.445E-03
   1 F= -.44009297E+03 E0= -.44009297E+03  d E =-.215344E-21
  in kB      -2.88337    -4.59161     0.15332     0.00000     0.00000     0.04238
  largest force 12.1 meV/Å
point 2
DAV:  14    -0.440093186891E+03   -0.13719E-06   -0.14541E-07   736   0.300E-03
   1 F= -.44009319E+03 E0= -.44009319E+03  d E =-.308693E-19
  in kB      -3.07089    -4.63650    -0.36773     0.00000     0.00000     0.00011
  largest force 9.7 meV/Å
```

The last point's cell, positions and forces are:

```
  volume of cell :      825.49
      direct lattice vectors                 reciprocal lattice vectors
     0.000000000 -6.804236200  0.000000000    -0.000000000 -0.146967267  0.000000000
    -7.233219009  0.000000000  0.010612296    -0.138223721  0.000000000  0.018615255
    -2.258403301  0.000000000-16.769305795    -0.000087474 -0.000000000 -0.059620980

 POSITION                                       TOTAL-FORCE (eV/Angst)
 -----------------------------------------------------------------------------------
     -1.00054     -2.56835     -5.47614        -0.000356      0.000798      0.000201
     -3.74527     -5.97047     -2.90321         0.000356      0.000798     -0.000201
     -8.49108     -4.23589    -11.28256         0.000356     -0.000798     -0.000201
     -5.74635     -0.83377    -13.85548        -0.000356     -0.000798      0.000201
     -2.96404     -2.88105     -8.12872        -0.000490      0.000313      0.000454
     -6.06770     -3.96244     -1.30165         0.000077     -0.000169     -0.000174
     -6.52758     -3.92319     -8.62997         0.000490     -0.000313     -0.000454
     -3.42393     -2.84179    -15.45704        -0.000077      0.000169      0.000174
     -5.91133     -0.56032     -7.06708        -0.000077     -0.000169      0.000174
     -1.78177     -6.28317     -0.25062         0.000490      0.000313     -0.000454
     -3.58029     -6.24391     -9.69161         0.000077      0.000169     -0.000174
     -7.70986     -0.52107    -16.50807        -0.000490     -0.000313      0.000454
     -2.21108     -6.01359     -5.90750        -0.000161      0.000144      0.000385
     -6.67942     -0.57321     -3.32673         0.000507      0.000206     -0.000383
     -7.28054     -0.79065    -10.85119         0.000161     -0.000144     -0.000385
     -2.81220     -6.23103    -13.43196        -0.000507     -0.000206      0.000383
     -5.29961     -3.97533     -5.04200        -0.000507      0.000206      0.000383
     -2.53473     -2.61147     -2.47185         0.000161      0.000144     -0.000385
     -4.19201     -2.82891    -11.71669         0.000507     -0.000206     -0.000383
     -6.95690     -4.19277    -14.28685        -0.000161     -0.000144      0.000385
     -4.35372     -5.11854     -7.23864         0.009215     -0.000049     -0.002850
     -0.39209     -1.71642     -1.14071        -0.009215     -0.000049      0.002850
     -5.13791     -1.68570     -9.52006        -0.009215      0.000049      0.002850
     -9.09953     -5.08782    -15.61798         0.009215      0.000049     -0.002850
 -----------------------------------------------------------------------------------
    total drift:                               -0.000000     -0.000000     -0.000000
```

The levels, in eV, are:

```
on the mesh  k = 0.0000 0.0000 0.0000  highest filled -1.0115  lowest empty 4.0760
on the mesh  k = 0.3333 0.3333 0.0000  highest filled -1.1167  lowest empty 3.7998
at an edge   k = 0.0000 0.0000 0.0000  highest filled -1.0116  lowest empty 4.0760
at an edge   k = -0.5000 0.5000 0.5000  highest filled -1.1695  lowest empty 3.7682
```

The gap is 3.7682 − (-1.0115) = 4.7797 eV.

At a misfit of +3.0% the points were:

```
point 1
DAV:  11    -0.440013767579E+03    0.90178E-06   -0.11650E-06   784   0.516E-03
   1 F= -.44001377E+03 E0= -.44001377E+03  d E =-.101203E-33
  in kB      -5.19861    -8.11905     0.62536     0.00000     0.00000     0.07890
  largest force 14.8 meV/Å
point 2
DAV:  15    -0.440015099110E+03   -0.43759E-06   -0.20596E-07   736   0.328E-03
   1 F= -.44001510E+03 E0= -.44001510E+03  d E =-.406912E-28
  in kB      -5.35188    -8.08230    -0.28955     0.00000     0.00000    -0.00558
  largest force 4.8 meV/Å
```

The last point's cell, positions and forces are:

```
  volume of cell :      842.71
      direct lattice vectors                 reciprocal lattice vectors
    -0.000000000 -6.904791400  0.000000000    -0.000000000 -0.144826968  0.000000000
    -7.340115589  0.000000000  0.029787266    -0.136162871  0.000000000  0.018423485
    -2.248526648  0.000000000-16.618237546    -0.000244064  0.000000000 -0.060141830

 POSITION                                       TOTAL-FORCE (eV/Angst)
 -----------------------------------------------------------------------------------
     -0.96004     -2.60812     -5.44994        -0.000226      0.000907      0.001846
     -3.83428     -6.06052     -2.84429         0.000226      0.000907     -0.001846
     -8.62860     -4.29667    -11.13851         0.000226     -0.000907     -0.001846
     -5.75437     -0.84427    -13.74416        -0.000226     -0.000907      0.001846
     -3.01577     -2.94311     -8.03437        -0.000555      0.000199      0.000917
     -6.17381     -4.00384     -1.27823         0.000791     -0.000409      0.000042
     -6.57287     -3.96168     -8.55408         0.000555     -0.000199     -0.000917
     -3.41483     -2.90095    -15.31022        -0.000791      0.000409     -0.000042
     -5.96063     -0.55144     -6.98621        -0.000791     -0.000409     -0.000042
     -1.77855     -6.39551     -0.25986         0.000555      0.000199     -0.000917
     -3.62801     -6.35335     -9.60224         0.000791      0.000409      0.000042
     -7.81010     -0.50928    -16.32860        -0.000555     -0.000199      0.000917
     -2.26152     -6.08884     -5.83828        -0.001187      0.000303      0.000515
     -6.75368     -0.61232     -3.28664         0.001144      0.000181     -0.000652
     -7.32712     -0.81595    -10.75017         0.001187     -0.000303     -0.000515
     -2.83496     -6.29248    -13.30181        -0.001144     -0.000181      0.000652
     -5.38075     -4.06471     -4.97780        -0.001144      0.000181      0.000652
     -2.53280     -2.63645     -2.45595         0.001187      0.000303     -0.000515
     -4.20789     -2.84008    -11.61065         0.001144     -0.000181     -0.000652
     -7.05584     -4.26834    -14.13250        -0.001187     -0.000303      0.000515
     -4.40607     -5.19672     -7.16779        -0.001352      0.001442      0.004402
     -0.38825     -1.74432     -1.12643         0.001352      0.001442     -0.004402
     -5.18257     -1.70808     -9.42066         0.001352     -0.001442     -0.004402
     -9.20039     -5.16047    -15.46202        -0.001352     -0.001442      0.004402
 -----------------------------------------------------------------------------------
    total drift:                               -0.000028     -0.000006     -0.000020
```

The levels, in eV, are:

```
on the mesh  k = 0.0000 0.0000 0.0000  highest filled -1.1631  lowest empty 3.9441
on the mesh  k = 0.3333 0.3333 0.0000  highest filled -1.2389  lowest empty 3.6993
at an edge   k = 0.0000 0.0000 0.0000  highest filled -1.1631  lowest empty 3.9442
at an edge   k = -0.5000 0.5000 0.5000  highest filled -1.2917  lowest empty 3.6755
```

The gap is 3.6755 − (-1.1631) = 4.8386 eV.

The stress that the unstrained cell keeps does work on any strain, which would favour one sign. So the strain energy is the energy less V₀ σ₀:ε, where ε is the whole strain of the relaxed cell. Together, the points are:

| misfit (%) | energy (meV/atom) | strain energy (meV/atom) | from the elastic tensor (meV/atom) | mean tension in the plane (GPa) | strain along the normal (%) | space group | gap (eV) |
| --- | --- | --- | --- | --- | --- | --- | --- |
| -3.0 | 5.35 | 5.31 | 4.88 | -0.873 | 2.69 | P21/c | 4.535 |
| -1.5 | 1.29 | 1.27 | 1.22 | -0.420 | 1.17 | P21/c | 4.613 |
| 0.0 | 0.00 | 0.00 | 0.00 | 0.000 | 0.00 | P21/c | 4.697 |
| 1.5 | 1.14 | 1.16 | 1.22 | 0.356 | -0.90 | P21/c | 4.780 |
| 3.0 | 4.40 | 4.42 | 4.88 | 0.643 | -1.76 | P21/c | 4.839 |

The elastic tensor gives this plane a biaxial modulus M of 25.8 GPa, an energy of M e² per volume, and a strain along the normal of -0.66 e. The strain energies depart from that as the response stops being linear.

A strain can split a band edge or change which band it is, so the gap's slope is given for each side, from the unstrained point and the nearest other. For each 1% by which the misfit rises it is +56 ± 2 meV when squeezed and +55 ± 8 meV when stretched. The error bar is the change when the further point is used instead.

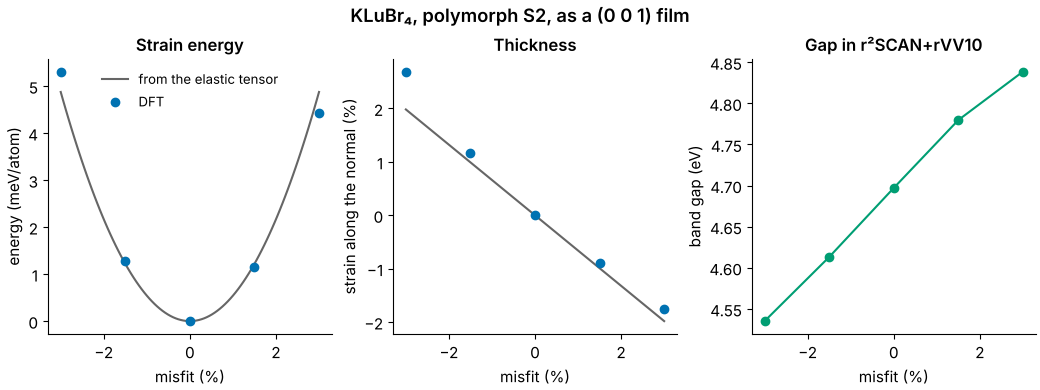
The strain energy of polymorph S2 when its (0 0 1) plane is stretched or squeezed equally in all directions (left), and its strain along the normal (middle) and its gap in DFT (right). The grey lines are what the elastic tensor predicts.

### How far to trust it

The error bars are those of the fits, and leave out the functional's error and the effect of temperature. These runs follow this polymorph alone, in its own cell and symmetry, so they would miss most transitions. These gaps are those of r²SCAN+rVV10, which are usually too small, so their changes mean more than their sizes.
